# Inelastic neutron scattering: KEr3Te3Br18Cl4, polymorph S542

The nominal charges in KEr3Te3Br18Cl4 are K +1, Er +3, Te +4, Br -1 and Cl -1.

The phonons here are calculated in the learned interatomic potential that was used for the structure search.

A neutron that creates a phonon loses that phonon's energy, so the scattering at each momentum transfer Q maps the spectrum. For one mode of angular frequency ω and eigenvector e, the strength is |Σ b·exp(−Q·U·Q/2)·(Q·e)/√m|²·(n + 1)·ħ/(2ω). Σ runs over the primitive cell's N atoms, b is the natural element's coherent scattering length in pymatgen's table, U the atom's mean square displacement, m its mass and n the mode's occupation. The dynamical matrix is taken at Q with the atoms' positions in its phases, so e already holds the phase factor through which the atoms interfere. S(Q, E) is the sum of the strengths in an energy bin, averaged over the directions of Q, and divided by N and by the bin's width. Modes under 0.1 THz are left out.

## Polymorph S542

The phonons are the learned potential's, from a supercell of 1102 atoms. In each of 40 shells of Q, 0.25 1/Å thick, 100 vectors were drawn at random. The table gives S(Q, E) in thousandths of fm² per meV and atom, averaged over ranges of Q in 1/Å. Empty rows are skipped. Below the optical modes the scattering comes from few of the vectors, and is the least sure. Warming fills the low modes, but its thermal factor also weakens every one-phonon line, so the warm spectrum can lie under the cold one at high energies.

| Energy (meV) | 20 K, Q 0 to 2 | 20 K, Q 2 to 4 | 20 K, Q 4 to 6 | 20 K, Q 6 to 8 | 20 K, Q 8 to 10 | 300 K, Q 2 to 10 |
| --- | --- | --- | --- | --- | --- | --- |
| 0.0 to 0.9 | 19.6 | 228.3 | 469.7 | 746.0 | 1180.1 | 1137.1 |
| 0.9 to 1.8 | 26.4 | 318.5 | 713.2 | 1113.3 | 1429.9 | 1565.5 |
| 1.8 to 2.6 | 24.8 | 269.9 | 612.0 | 997.8 | 1324.1 | 1153.9 |
| 2.6 to 3.5 | 23.0 | 207.1 | 504.2 | 819.3 | 1135.0 | 804.8 |
| 3.5 to 4.4 | 19.5 | 180.1 | 413.3 | 669.0 | 975.8 | 558.7 |
| 4.4 to 5.3 | 15.4 | 140.9 | 339.3 | 539.9 | 766.9 | 408.1 |
| 5.3 to 6.2 | 13.4 | 111.2 | 276.0 | 459.7 | 638.7 | 290.1 |
| 6.2 to 7.1 | 13.5 | 107.4 | 263.1 | 428.7 | 584.9 | 235.3 |
| 7.1 to 7.9 | 8.8 | 68.0 | 173.1 | 282.5 | 389.8 | 147.3 |
| 7.9 to 8.8 | 11.3 | 87.1 | 222.3 | 369.8 | 503.5 | 173.9 |
| 8.8 to 9.7 | 7.5 | 60.5 | 146.5 | 239.9 | 337.3 | 109.2 |
| 9.7 to 10.6 | 7.9 | 60.9 | 147.5 | 244.6 | 347.1 | 100.1 |
| 10.6 to 11.5 | 11.0 | 81.6 | 208.8 | 339.3 | 454.3 | 129.3 |
| 11.5 to 12.4 | 8.9 | 64.0 | 160.4 | 273.0 | 372.1 | 101.0 |
| 12.4 to 13.2 | 7.7 | 56.4 | 145.2 | 246.4 | 333.8 | 92.6 |
| 13.2 to 14.1 | 7.2 | 48.3 | 117.3 | 204.1 | 278.6 | 72.5 |
| 14.1 to 15.0 | 4.4 | 27.1 | 67.2 | 121.1 | 164.4 | 36.9 |
| 15.0 to 15.9 | 3.4 | 20.7 | 51.1 | 86.8 | 120.1 | 27.6 |
| 15.9 to 16.8 | 1.2 | 6.6 | 16.9 | 30.4 | 44.1 | 10.0 |
| 16.8 to 17.7 | 2.2 | 13.4 | 33.7 | 61.7 | 88.1 | 21.8 |
| 17.7 to 18.5 | 2.3 | 14.6 | 35.7 | 58.7 | 85.5 | 19.7 |
| 18.5 to 19.4 | 2.4 | 13.1 | 33.5 | 56.9 | 84.9 | 18.3 |
| 19.4 to 20.3 | 3.3 | 19.1 | 46.8 | 80.1 | 117.0 | 23.9 |
| 20.3 to 21.2 | 2.3 | 12.8 | 33.1 | 56.9 | 84.6 | 17.3 |
| 21.2 to 22.1 | 1.5 | 8.1 | 21.3 | 36.6 | 50.6 | 9.7 |
| 22.1 to 22.9 | 1.9 | 9.5 | 23.4 | 41.3 | 63.8 | 12.7 |
| 22.9 to 23.8 | 1.0 | 4.2 | 11.1 | 20.2 | 32.0 | 5.9 |
| 23.8 to 24.7 | 1.3 | 6.2 | 15.3 | 27.0 | 39.6 | 7.0 |
| 24.7 to 25.6 | 2.8 | 16.2 | 42.3 | 73.1 | 101.9 | 22.8 |
| 25.6 to 26.5 | 1.2 | 7.4 | 19.6 | 36.5 | 48.4 | 11.2 |
| 26.5 to 27.4 | 2.6 | 14.7 | 35.6 | 63.1 | 90.8 | 18.7 |
| 27.4 to 28.2 | 1.0 | 5.6 | 13.8 | 23.9 | 33.5 | 6.7 |
| 28.2 to 29.1 | 4.0 | 22.1 | 57.8 | 105.5 | 142.7 | 31.1 |
| 29.1 to 30.0 | 3.4 | 18.8 | 46.6 | 82.7 | 121.6 | 23.6 |
| 30.0 to 30.9 | 3.1 | 16.8 | 41.3 | 76.6 | 109.3 | 20.9 |
| 30.9 to 31.8 | 4.7 | 23.7 | 61.1 | 115.5 | 160.4 | 29.2 |
| 31.8 to 32.7 | 2.1 | 11.0 | 28.3 | 49.5 | 70.2 | 12.7 |
| 32.7 to 33.5 | 1.2 | 6.0 | 15.6 | 30.0 | 39.2 | 7.1 |
| 33.5 to 34.4 | 1.5 | 8.0 | 20.7 | 40.3 | 51.0 | 9.2 |

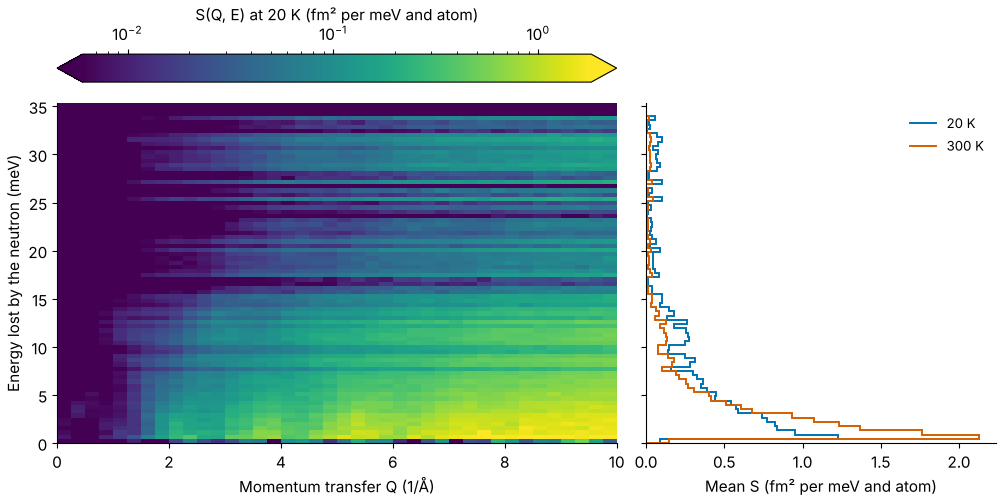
The coherent one-phonon scattering by a powder of S542 at 20 K (left, on a logarithmic scale), and its mean over Q from 2 to 10 1/Å at two temperatures (right). The speckle comes from sampling 100 vectors in each shell of Q.

These are the peaks of the mean spectrum at 20 K. A peak is a bin, 0.44 meV wide, that stands over three combined standard errors above the dip between it and any higher one. The search starts after the first bin that lies wholly above 0.1 THz, and at most the ten highest are listed. The spectrum is highest at 0.7 meV, with S = 1.2244 ±0.0868, but that bin doesn't pass this test, so the table omits it.

| Energy (meV) | THz | S (fm² per meV and atom) | Standard error of S over ten batches of directions |
| --- | --- | --- | --- |
| 8.6 | 2.08 | 0.3097 | ±0.0022 |
| 10.8 | 2.61 | 0.2751 | ±0.0026 |
| 12.6 | 3.04 | 0.2594 | ±0.0016 |
| 13.5 | 3.25 | 0.1769 | ±0.0022 |
| 14.8 | 3.57 | 0.1030 | ±0.0011 |
| 20.1 | 4.86 | 0.0869 | ±0.0015 |
| 25.4 | 6.14 | 0.1043 | ±0.0018 |
| 27.1 | 6.56 | 0.1005 | ±0.0014 |
| 28.9 | 6.99 | 0.0916 | ±0.0015 |
| 31.6 | 7.63 | 0.1022 | ±0.0018 |

## Limits

As a test, six supercells were drawn from the harmonic phonons' own distribution of displacements, with zero-point motion. This is the rms force that the harmonic constants miss in them, as a share of the whole, at the first of 100, 300 and 600 K where it passes 40%. The test's supercell is smaller than the phonons', and has harmonic constants of its own. A large share need not shift an element's mean frequency much.

| T (K) | All atoms of S542 | Cl | K | Br | Te | Er |
| --- | --- | --- | --- | --- | --- | --- |
| 300 | 36% | 34% | 41% | 38% | 38% | 29% |
| 600 | 48% | 49% | 71% | 50% | 42% | 41% |

The bars cover the sampling alone. Incoherent scattering, absorption, scattering by several phonons and the modes' widths are left out, as is which Q and E an instrument can reach. With the force constants interpolated between the supercell's own wave vectors, S542 has imaginary modes down to 0.12i THz, which are left out of any sum that meets them. At q = (0, 1/2, 1/2) in the conventional cell's reciprocal axes, interpolation gives 0.12i THz, and a supercell that holds that wave vector gives 0.19 THz. So that mode is an artefact of the interpolation. In S542 48% of the rms force at 600 K isn't harmonic, so its values at that temperature and above are rough. For K in S542 41% of the rms force isn't harmonic at 300 K, so that element's motion is rough from there. No separate long-range electric term is added to the phonons, so the splitting of longitudinal from transverse optical modes is missing at Γ and rough near it.
